# Work function: Fr3Pd5, polymorph S6

The slabs' levels are VASP's, in r²SCAN+rVV10.

Fr3Pd5 is treated as an alloy, with no charges.

## Set-up

The slabs are cut from polymorph S6, in its state S99, as DFT relaxed it. The slabs are those of the surface energies, with the same indices.

As it is calculated here, without spin or U, the crystal is a metal, so it has a work function and no band edges. That is the energy from the Fermi level to the vacuum just outside a face.

## The (100) face

The slab has 32 atoms in 2 repeats of the crystal, and as cut is 15.2 Å thick. No thicker one was run in DFT.

This is VASP's electrostatic energy of an electron, averaged over planes, on the slab's own zero. Each pair is a height above the slab's middle in Å and the energy in eV.

```
−15.43 3.208; −14.93 3.208; −14.43 3.208; −13.93 3.207; −13.43 3.206; −12.93 3.203; −12.43 3.197; −11.93 3.186; −11.43 3.163; −10.93 3.122; −10.43 3.047; −9.93 2.910; −9.43 2.637; −8.93 1.969; −8.43 −0.013; −7.93 −3.188; −7.43 −4.499; −6.93 −2.449; −6.43 1.382; −5.93 2.782; −5.43 −2.467; −4.93 −12.774; −4.43 −14.549; −3.93 −4.718; −3.43 2.334; −2.93 1.904; −2.43 −1.815; −1.93 −4.307; −1.43 −3.523; −0.93 −0.517; −0.43 1.623; 0.07 2.045; 0.57 1.234; 1.07 −1.423; 1.57 −4.069; 2.07 −3.900; 2.57 −0.734; 3.07 2.579; 3.57 1.200; 4.07 −7.855; 4.57 −15.619; 5.07 −10.036; 5.57 −0.190; 6.07 2.917; 6.57 0.327; 7.07 −3.326; 7.57 −4.462; 8.07 −2.355; 8.57 0.752; 9.07 2.231; 9.57 2.736; 10.07 2.957; 10.57 3.073; 11.07 3.136; 11.57 3.171; 12.07 3.190; 12.57 3.200; 13.07 3.204; 13.57 3.206; 14.07 3.207; 14.57 3.208; 15.07 3.208; 15.57 3.208
```

The vacuum level, read 1.5 Å from the cell's edge, is 3.208 eV. It changes by 0.001 eV over the next 0.7 Å inward.

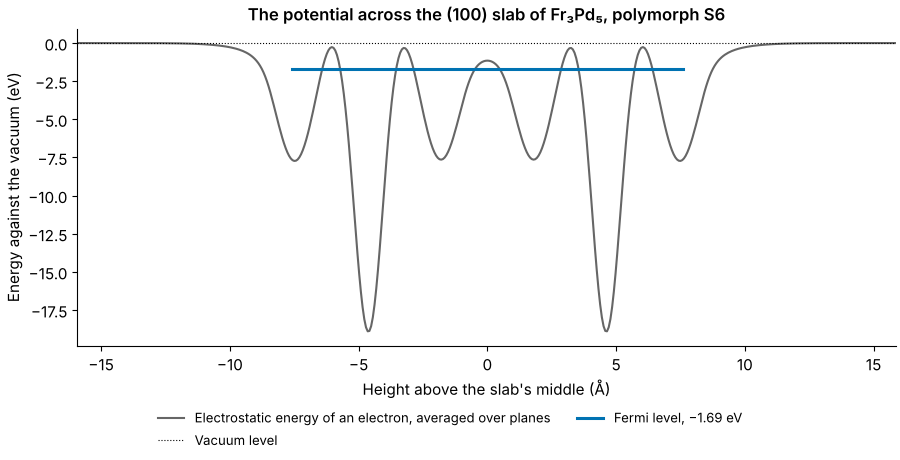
The potential across the (100) slab in r²SCAN+rVV10, with its Fermi level.

At each point of the relaxation the driver returned the mean vacuum level and the Fermi level, in eV.

| Point | Vacuum | Fermi level | Difference |
| --- | --- | --- | --- |
| 1 | 3.244 | 1.510 | 1.734 |
| 2 | 3.219 | 1.513 | 1.706 |
| 3 | 3.212 | 1.515 | 1.697 |
| 4 | 3.208 | 1.514 | 1.694 |
| 5 | 3.208 | 1.515 | 1.693 |
| 6 | 3.207 | 1.514 | 1.693 |
| 7 | 3.207 | 1.515 | 1.692 |
| 8 | 3.206 | 1.515 | 1.691 |

```
 E-fermi :   1.5150     XC(G=0):  -5.9125     alpha+bet : -4.6743
```

The slab's Fermi level is 1.515 eV, so its work function is 1.69 eV.

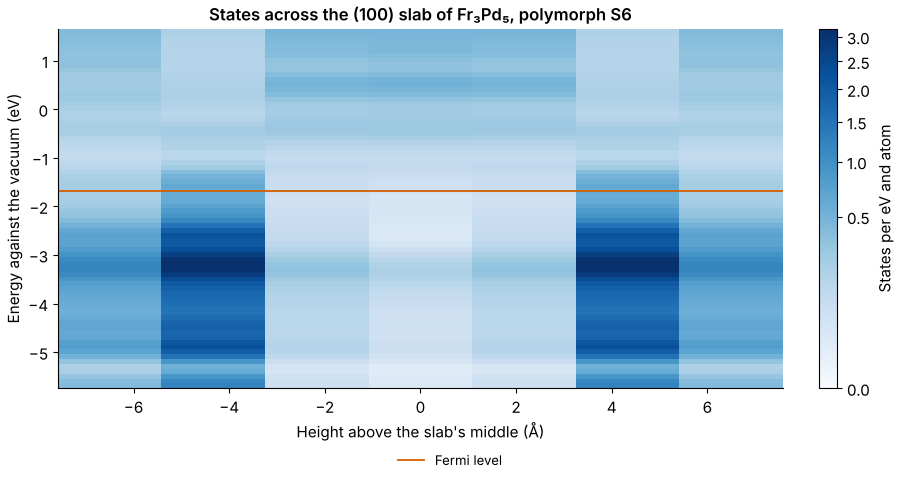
The density of states in slices across the (100) slab in r²SCAN+rVV10, counting only what lies within the atoms' spheres, with each atom shared between its two nearest slices. It comes from a 11×4×1 mesh with each level broadened by a Gaussian of 0.1 eV, so edges are blurred and a wide band can show false dips. The colour scale is stretched at its low end, so that faint states show.

## The (010) face

The slab has 48 atoms in 3 repeats of the crystal, and as cut is 11.4 Å thick. No thicker one was run in DFT.

This is VASP's electrostatic energy of an electron, averaged over planes, on the slab's own zero. Each pair is a height above the slab's middle in Å and the energy in eV.

```
−13.53 3.007; −13.03 3.007; −12.53 3.008; −12.03 3.008; −11.53 3.009; −11.03 3.010; −10.53 3.011; −10.03 3.010; −9.53 3.006; −9.03 2.994; −8.53 2.957; −8.03 2.841; −7.53 2.433; −7.03 1.015; −6.53 −1.390; −6.03 −4.974; −5.53 −5.505; −5.03 −1.154; −4.53 0.557; −4.03 −2.513; −3.53 −6.508; −3.03 −4.741; −2.53 −0.161; −2.03 −0.268; −1.53 −4.758; −1.03 −6.721; −0.53 −2.760; −0.03 0.171; 0.47 −2.172; 0.97 −6.489; 1.47 −5.304; 1.97 −0.644; 2.47 0.136; 2.97 −4.157; 3.47 −6.662; 3.97 −3.112; 4.47 0.397; 4.97 −0.644; 5.47 −5.141; 5.97 −5.337; 6.47 −1.761; 6.97 0.763; 7.47 2.334; 7.97 2.815; 8.47 2.949; 8.97 2.991; 9.47 3.005; 9.97 3.010; 10.47 3.011; 10.97 3.010; 11.47 3.009; 11.97 3.009; 12.47 3.008; 12.97 3.007; 13.47 3.007
```

The vacuum level, read 1.5 Å from the cell's edge, is 3.008 eV. It changes by 0.001 eV over the next 0.7 Å inward.

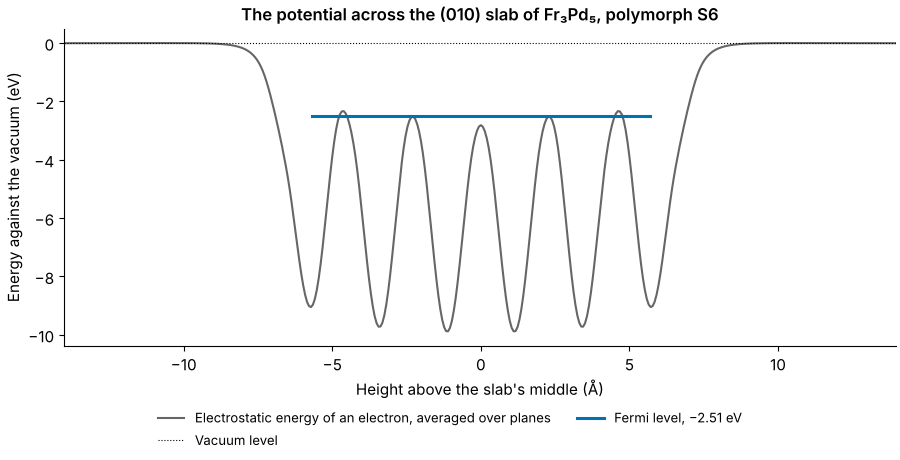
The potential across the (010) slab in r²SCAN+rVV10, with its Fermi level.

At each point of the relaxation the driver returned the mean vacuum level and the Fermi level, in eV.

| Point | Vacuum | Fermi level | Difference |
| --- | --- | --- | --- |
| 1 | 2.921 | 0.563 | 2.358 |
| 2 | 2.970 | 0.529 | 2.441 |
| 3 | 3.008 | 0.501 | 2.507 |

```
 E-fermi :   0.5013     XC(G=0):  -5.0684     alpha+bet : -3.9058
```

The slab's Fermi level is 0.501 eV, so its work function is 2.51 eV.

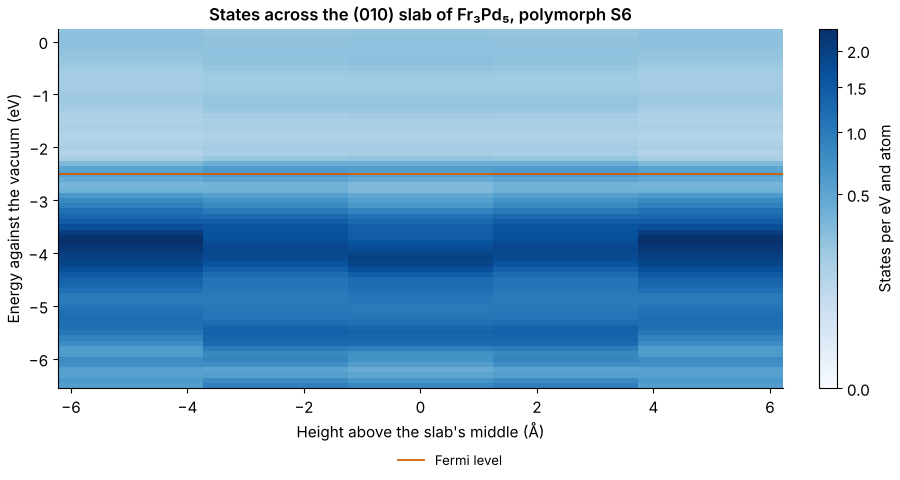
The density of states in slices across the (010) slab in r²SCAN+rVV10, counting only what lies within the atoms' spheres, with each atom shared between its two nearest slices. It comes from a 4×3×1 mesh with each level broadened by a Gaussian of 0.1 eV, so edges are blurred and a wide band can show false dips. The colour scale is stretched at its low end, so that faint states show.

## The (1 1 −5) face

The slab has 80 atoms in 5 repeats of the crystal, and as cut is 9.7 Å thick. No thicker one was run in DFT.

This is VASP's electrostatic energy of an electron, averaged over planes, on the slab's own zero. Each pair is a height above the slab's middle in Å and the energy in eV.

```
−12.70 2.614; −12.20 2.614; −11.70 2.614; −11.20 2.615; −10.70 2.615; −10.20 2.615; −9.70 2.614; −9.20 2.613; −8.70 2.609; −8.20 2.598; −7.70 2.568; −7.20 2.476; −6.70 2.141; −6.20 1.179; −5.70 −0.269; −5.20 −2.534; −4.70 −5.540; −4.20 −4.208; −3.70 −0.279; −3.20 −0.382; −2.70 −4.436; −2.20 −6.784; −1.70 −3.262; −1.20 −0.249; −0.70 −2.132; −0.20 −6.467; 0.30 −5.803; 0.80 −1.356; 1.30 −0.447; 1.80 −4.228; 2.30 −6.796; 2.80 −3.480; 3.30 0.008; 3.80 −0.882; 4.30 −4.890; 4.80 −5.144; 5.30 −1.925; 5.80 0.058; 6.30 1.415; 6.80 2.249; 7.30 2.505; 7.80 2.577; 8.30 2.601; 8.80 2.610; 9.30 2.613; 9.80 2.615; 10.30 2.615; 10.80 2.615; 11.30 2.615; 11.80 2.614; 12.30 2.614; 12.80 2.614
```

The vacuum level, read 1.5 Å from the cell's edge, is 2.614 eV. It changes by 0.001 eV over the next 0.7 Å inward.

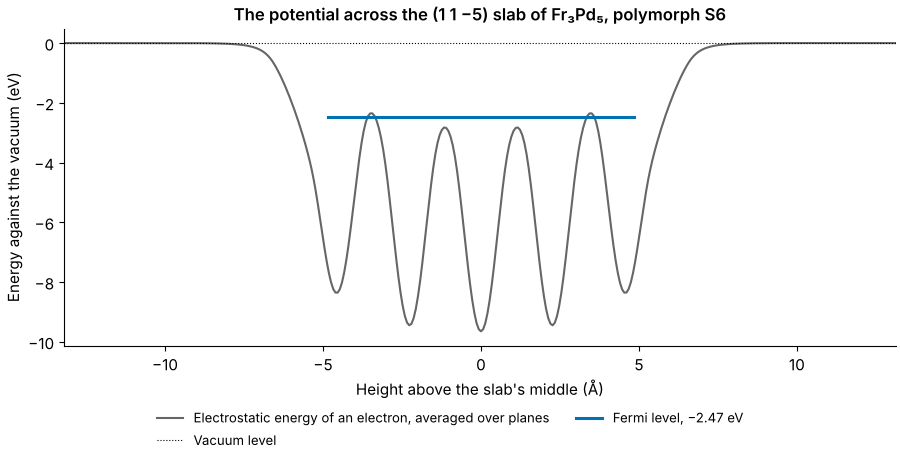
The potential across the (1 1 −5) slab in r²SCAN+rVV10, with its Fermi level.

At each point of the relaxation the driver returned the mean vacuum level and the Fermi level, in eV.

| Point | Vacuum | Fermi level | Difference |
| --- | --- | --- | --- |
| 1 | 2.526 | 0.210 | 2.316 |
| 2 | 2.559 | 0.187 | 2.372 |
| 3 | 2.614 | 0.143 | 2.471 |

```
 E-fermi :   0.1427     XC(G=0):  -4.6005     alpha+bet : -3.4469
```

The slab's Fermi level is 0.143 eV, so its work function is 2.47 eV.

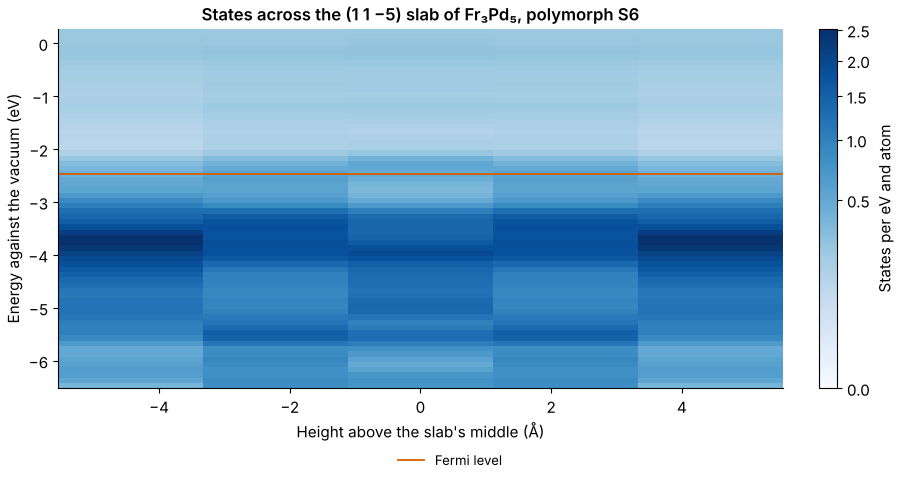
The density of states in slices across the (1 1 −5) slab in r²SCAN+rVV10, counting only what lies within the atoms' spheres, with each atom shared between its two nearest slices. It comes from a 3×2×1 mesh with each level broadened by a Gaussian of 0.1 eV, so edges are blurred and a wide band can show false dips. The colour scale is stretched at its low end, so that faint states show.

## Result and limits

In r²SCAN+rVV10 the work function is 1.69 eV on (100), 2.51 eV on (010) and 2.47 eV on (1 1 −5). The faces are clean and in vacuum. Water, adsorbates or another termination add dipoles, which would move these levels. Spin–orbit coupling is left out.
